# Core-level photoemission: CaNi5Sn3, polymorph S1 (part 2 of 2)

Calculated with VASP (r²SCAN).

CaNi5Sn3 is treated as an alloy, with no charges.

## Ni3Sn2, a competing phase

The ground state in LAK, on a 7×5×4 mesh, where the Fermi level is at 8.4099 eV. Its core levels, by atom, are:

```
       N       E                     dE             d eps       ncg     rms          rms(c)
DAV:  16     0.317623949367E+03   -0.38369E-05   -0.20584E-06  7920   0.332E-02
   1 F= 0.31762395E+03 E0= 0.31765215E+03  d E =-.564004E-01

the core state eigenenergies are
   1-  1s  -8265.7500  2s   -989.5443  2p   -854.2298
   2-  1s  -8265.7500  2s   -989.5443  2p   -854.2298
   3-  1s  -8265.7217  2s   -989.4919  2p   -854.1794
   4-  1s  -8265.7217  2s   -989.4919  2p   -854.1794
   5-  1s  -8265.7217  2s   -989.4919  2p   -854.1794
   6-  1s  -8265.7217  2s   -989.4919  2p   -854.1794
   7-  1s  -8265.7217  2s   -989.4919  2p   -854.1794
   8-  1s  -8265.7217  2s   -989.4919  2p   -854.1794
   9-  1s  -8265.7217  2s   -989.4919  2p   -854.1794
  10-  1s  -8265.7500  2s   -989.5443  2p   -854.2298
  11-  1s  -8265.7217  2s   -989.4919  2p   -854.1794
  12-  1s  -8265.7500  2s   -989.5443  2p   -854.2298
  13-  1s -29134.6399  2s  -4421.5083  2p  -3976.3470  3s   -856.2743  3p   -709.3361
       3d   -483.5509  4s   -130.9634  4p    -85.9400
  14-  1s -29134.5486  2s  -4421.4170  2p  -3976.2556  3s   -856.1840  3p   -709.2458
       3d   -483.4606  4s   -130.8748  4p    -85.8511
  15-  1s -29134.5486  2s  -4421.4170  2p  -3976.2556  3s   -856.1840  3p   -709.2458
       3d   -483.4606  4s   -130.8748  4p    -85.8511
  16-  1s -29134.5486  2s  -4421.4170  2p  -3976.2556  3s   -856.1840  3p   -709.2458
       3d   -483.4606  4s   -130.8748  4p    -85.8511
  17-  1s -29134.5486  2s  -4421.4170  2p  -3976.2556  3s   -856.1840  3p   -709.2458
       3d   -483.4606  4s   -130.8748  4p    -85.8511
  18-  1s -29134.6399  2s  -4421.5083  2p  -3976.3470  3s   -856.2743  3p   -709.3361
       3d   -483.5509  4s   -130.9634  4p    -85.9400
  19-  1s -29134.6399  2s  -4421.5083  2p  -3976.3470  3s   -856.2743  3p   -709.3361
       3d   -483.5509  4s   -130.9634  4p    -85.9400
  20-  1s -29134.6399  2s  -4421.5083  2p  -3976.3470  3s   -856.2743  3p   -709.3361
       3d   -483.5509  4s   -130.9634  4p    -85.9400
```

A level's depth is the Fermi level less its own energy:

| Site | Shell | Depth in r²SCAN (eV) | Depth in LAK (eV) |
| --- | --- | --- | --- |
| Ni1 | 2p | 856.689 | 862.640 |
| Ni2 | 2p | 856.623 | 862.589 |
| Sn1 | 3d | 486.794 | 491.961 |
| Sn2 | 3d | 486.713 | 491.871 |

Its holes are made in a supercell of 40 atoms, in which a hole's images lie at least 8.7 Å away. It has no gap, so the electron stays in the cell, at the Fermi level.

A hole in Ni1's 2p shell, on a 4×4×4 mesh. The settings with the hole are below, and then the last cycles without it and with it.

```
ENCUT = 450
LREAL = Auto
NBANDS = 174
ISMEAR = 0
SIGMA = 0.1
NELECT = 313.0
METAGGA = R2SCAN
ICORELEVEL = 2
CLNT = 1
CLN = 2
CLL = 1
CLZ = 1

       N       E                     dE             d eps       ncg     rms          rms(c)
DAV:  23    -0.693156942822E+03    0.14635E-03   -0.32610E-04 10596   0.883E-01    0.416E-02
DAV:  24    -0.693156919688E+03    0.23135E-04   -0.61058E-05  4836   0.249E-01
   1 F= -.69315692E+03 E0= -.69309500E+03  d E =-.123830E+00
the core state eigenenergies are
   1-  1s  -8254.3733  2s   -984.1421  2p   -848.1103

       N       E                     dE             d eps       ncg     rms          rms(c)
DAV:  20    -0.125992091837E+04   -0.60929E-04   -0.39089E-04  6394   0.207E-01    0.317E-02
DAV:  21    -0.125992094104E+04   -0.22662E-04   -0.18281E-04  7238   0.710E-02
   1 F= -.12599209E+04 E0= -.12598605E+04  d E =-.120827E+00
```

VASP's list of core levels for the supercell without the hole has it at -848.1103 eV, and that run has its Fermi level at 8.5129 eV. So the hole adds (-1259.861) − (-693.095) + (-848.110) − (8.513) = -1423.389 eV to the level's depth.

A hole in Ni2's 2p shell, on a 4×4×4 mesh. The settings with the hole are below, and then the last cycles without it and with it.

```
ENCUT = 450
LREAL = Auto
NBANDS = 174
ISMEAR = 0
SIGMA = 0.1
NELECT = 313.0
METAGGA = R2SCAN
ICORELEVEL = 2
CLNT = 1
CLN = 2
CLL = 1
CLZ = 1

       N       E                     dE             d eps       ncg     rms          rms(c)
DAV:  27    -0.693158368983E+03    0.46509E-04   -0.10141E-04  8234   0.462E-01    0.138E-02
DAV:  28    -0.693158380823E+03   -0.11840E-04   -0.14937E-04  8862   0.131E-01
   1 F= -.69315838E+03 E0= -.69309647E+03  d E =-.123830E+00
the core state eigenenergies are
   1-  1s  -8254.3384  2s   -984.0876  2p   -848.0574

       N       E                     dE             d eps       ncg     rms          rms(c)
DAV:  18    -0.126009315786E+04    0.15797E-03   -0.15031E-03 20078   0.182E+00    0.511E-02
DAV:  19    -0.126009319329E+04   -0.35430E-04   -0.36707E-04 10352   0.341E-01
   1 F= -.12600932E+04 E0= -.12600324E+04  d E =-.121494E+00
```

VASP's list of core levels for the supercell without the hole has it at -848.0574 eV, and that run has its Fermi level at 8.5132 eV. So the hole adds (-1260.032) − (-693.096) + (-848.057) − (8.513) = -1423.507 eV to the level's depth.

A hole in Sn1's 3d shell, on a 4×4×4 mesh. The settings with the hole are below, and then the last cycles without it and with it.

```
ENCUT = 450
LREAL = Auto
NBANDS = 175
ISMEAR = 0
SIGMA = 0.1
NELECT = 315.0
METAGGA = R2SCAN
ICORELEVEL = 2
CLNT = 2
CLN = 3
CLL = 2
CLZ = 1

       N       E                     dE             d eps       ncg     rms          rms(c)
DAV:  15    -0.692262582245E+03    0.17003E-04   -0.46477E-04  9635   0.256E-01    0.697E-02
DAV:  16    -0.692262579409E+03    0.28355E-05   -0.16253E-04  5812   0.170E-01
   1 F= -.69226258E+03 E0= -.69220072E+03  d E =-.123723E+00
the core state eigenenergies are
  25-  1s -29112.6076  2s  -4409.3247  2p  -3963.1331  3s   -851.5275  3p   -704.5035
       3d   -478.2368  4s   -128.7441  4p    -83.8216

       N       E                     dE             d eps       ncg     rms          rms(c)
DAV:  17    -0.940229112259E+03    0.48699E-04   -0.27526E-04 10234   0.105E-01    0.282E-02
DAV:  18    -0.940229101047E+03    0.11213E-04   -0.49041E-05  4916   0.686E-02
   1 F= -.94022910E+03 E0= -.94016781E+03  d E =-.122579E+00
```

VASP's list of core levels for the supercell without the hole has it at -478.2368 eV, and that run has its Fermi level at 8.5551 eV. So the hole adds (-940.168) − (-692.201) + (-478.237) − (8.555) = -734.759 eV to the level's depth.

A hole in Sn2's 3d shell, on a 4×4×4 mesh. The settings with the hole are below, and then the last cycles without it and with it.

```
ENCUT = 450
LREAL = Auto
NBANDS = 175
ISMEAR = 0
SIGMA = 0.1
NELECT = 315.0
METAGGA = R2SCAN
ICORELEVEL = 2
CLNT = 2
CLN = 3
CLL = 2
CLZ = 1

       N       E                     dE             d eps       ncg     rms          rms(c)
DAV:  15    -0.692264176860E+03    0.73291E-04   -0.23137E-04  8314   0.177E-01    0.617E-02
DAV:  16    -0.692264171709E+03    0.51506E-05   -0.80537E-05  4607   0.117E-01
   1 F= -.69226417E+03 E0= -.69220230E+03  d E =-.123753E+00
the core state eigenenergies are
  25-  1s -29112.5249  2s  -4409.2404  2p  -3963.0489  3s   -851.4431  3p   -704.4190
       3d   -478.1523  4s   -128.6590  4p    -83.7361

       N       E                     dE             d eps       ncg     rms          rms(c)
DAV:  17    -0.940300523714E+03    0.40306E-04   -0.82326E-05  5264   0.733E-02    0.238E-02
DAV:  18    -0.940300506853E+03    0.16861E-04   -0.51433E-05  4775   0.798E-02
   1 F= -.94030051E+03 E0= -.94023726E+03  d E =-.126487E+00
```

VASP's list of core levels for the supercell without the hole has it at -478.1523 eV, and that run has its Fermi level at 8.5544 eV. So the hole adds (-940.237) − (-692.202) + (-478.152) − (8.554) = -734.742 eV to the level's depth.

| Site | Depth (eV) | Hole taken from | What it adds (eV) | Sum (eV) |
| --- | --- | --- | --- | --- |
| Ni1 | 856.689 | Ni1 | -1423.389 | -566.699 |
| Ni2 | 856.623 | Ni2 | -1423.507 | -566.884 |
| Sn1 | 486.794 | Sn1 | -734.759 | -247.965 |
| Sn2 | 486.713 | Sn2 | -734.742 | -248.029 |

## Ca2NiSn2, a competing phase

Within 0.02 Å its space group is C2/m, and its cell of 10 atoms has these vectors in Å, which fix x, y and z: a₁ = (0.0000, -4.5294, 0.0000); a₂ = (-5.5317, 2.2647, 0.0008); a₃ = (-0.4120, 2.2647, -9.6730). Each atom's number in VASP's tables for this cell (a supercell has its own), its site and its fractional coordinates are:

```
  1 Ca1   0.81435 0.73740 0.89130
  2 Ca2   0.99908 0.33209 0.66606
  3 Ca2   0.00092 0.66791 0.33394
  4 Ca1   0.18565 0.26259 0.10870
  5 Ni1   0.27891 0.90990 0.64792
  6 Ni1   0.72109 0.09010 0.35208
  7 Sn1   0.51233 0.15283 0.87183
  8 Sn2   0.66405 0.76534 0.56275
  9 Sn2   0.33595 0.23466 0.43725
 10 Sn1   0.48767 0.84717 0.12817
```

| Site | Atoms in the cell | Neighbours (within 1.2 times either atom's nearest, as they are or scaled by covalent radii, with no atom but hydrogen between; a cation among anions lists only those) |
| --- | --- | --- |
| Ca1 | 2 | 6 Sn at 3.18–3.30 Å; 2 Ni at 3.38 Å; 6 Ca at 3.66–4.00 Å |
| Ca2 | 2 | 7 Sn at 3.15–3.42 Å; 4 Ni at 3.19–3.37 Å; 4 Ca at 3.64–3.91 Å |
| Ni1 | 2 | 4 Sn at 2.55–2.66 Å; 6 Ca at 3.19–3.38 Å |
| Sn1 | 2 | 1 Ni at 2.60 Å; 1 Sn at 2.94 Å; 7 Ca at 3.15–3.30 Å |
| Sn2 | 2 | 3 Ni at 2.55–2.66 Å; 6 Ca at 3.18–3.42 Å; 1 Sn at 3.22 Å |

The ground state in r²SCAN, on a 8×6×4 mesh, where the Fermi level is at 5.6579 eV. Its core levels, by atom, are:

```
       N       E                     dE             d eps       ncg     rms          rms(c)
DAV:  13    -0.178620962599E+03    0.10641E-05   -0.83802E-06 12036   0.398E-02
   1 F= -.17862096E+03 E0= -.17860962E+03  d E =-.226763E-01

the core state eigenenergies are
   1-  1s  -3978.5685  2s   -415.2475  2p   -335.9957
   2-  1s  -3978.3952  2s   -415.0615  2p   -335.8108
   3-  1s  -3978.3953  2s   -415.0616  2p   -335.8109
   4-  1s  -3978.5684  2s   -415.2475  2p   -335.9956
   5-  1s  -8257.0237  2s   -986.7295  2p   -850.7058
   6-  1s  -8257.0237  2s   -986.7295  2p   -850.7057
   7-  1s -29114.8518  2s  -4411.6012  2p  -3965.4100  3s   -853.7668  3p   -706.7431
       3d   -480.4823  4s   -130.9024  4p    -85.9718
   8-  1s -29115.0908  2s  -4411.8254  2p  -3965.6345  3s   -854.0015  3p   -706.9777
       3d   -480.7148  4s   -131.1630  4p    -86.2351
   9-  1s -29115.0907  2s  -4411.8252  2p  -3965.6343  3s   -854.0014  3p   -706.9775
       3d   -480.7147  4s   -131.1629  4p    -86.2350
  10-  1s -29114.8519  2s  -4411.6012  2p  -3965.4101  3s   -853.7668  3p   -706.7431
       3d   -480.4824  4s   -130.9025  4p    -85.9718
```

The ground state in LAK, on a 8×6×4 mesh, where the Fermi level is at 5.8596 eV. Its core levels, by atom, are:

```
       N       E                     dE             d eps       ncg     rms          rms(c)
DAV:  20     0.111511597018E+03   -0.50455E-07   -0.74451E-07 10044   0.259E-02
   1 F= 0.11151160E+03 E0= 0.11152278E+03  d E =-.223600E-01

the core state eigenenergies are
   1-  1s  -3985.2357  2s   -418.3767  2p   -339.2728
   2-  1s  -3985.0499  2s   -418.1785  2p   -339.0757
   3-  1s  -3985.0499  2s   -418.1786  2p   -339.0757
   4-  1s  -3985.2357  2s   -418.3766  2p   -339.2728
   5-  1s  -8268.0387  2s   -991.7897  2p   -856.4796
   6-  1s  -8268.0387  2s   -991.7897  2p   -856.4795
   7-  1s -29136.6079  2s  -4423.5086  2p  -3978.3490  3s   -858.2331  3p   -711.2951
       3d   -485.5152  4s   -132.8265  4p    -87.7963
   8-  1s -29136.7945  2s  -4423.6812  2p  -3978.5214  3s   -858.4172  3p   -711.4791
       3d   -485.6974  4s   -133.0385  4p    -88.0100
   9-  1s -29136.7944  2s  -4423.6810  2p  -3978.5212  3s   -858.4171  3p   -711.4790
       3d   -485.6973  4s   -133.0384  4p    -88.0099
  10-  1s -29136.6080  2s  -4423.5086  2p  -3978.3491  3s   -858.2332  3p   -711.2952
       3d   -485.5153  4s   -132.8266  4p    -87.7964
```

A level's depth is the Fermi level less its own energy:

| Site | Shell | Depth in r²SCAN (eV) | Depth in LAK (eV) |
| --- | --- | --- | --- |
| Ca1 | 2p | 341.654 | 345.132 |
| Ca2 | 2p | 341.469 | 344.935 |
| Ni1 | 2p | 856.364 | 862.339 |
| Sn1 | 3d | 486.140 | 491.375 |
| Sn2 | 3d | 486.373 | 491.557 |

Its holes are made in a supercell of 50 atoms, in which a hole's images lie at least 11.1 Å away. It has no gap, so the electron stays in the cell, at the Fermi level.

A hole in Ca1's 2p shell, on a 4×3×4 mesh. The settings with the hole are below, and then the last cycles without it and with it.

```
ENCUT = 450
LREAL = Auto
NBANDS = 194
ISMEAR = 0
SIGMA = 0.1
NELECT = 343.0
METAGGA = R2SCAN
ICORELEVEL = 2
CLNT = 1
CLN = 2
CLL = 1
CLZ = 1

       N       E                     dE             d eps       ncg     rms          rms(c)
DAV:  22    -0.789659568710E+03    0.31072E-04   -0.10358E-03 13608   0.137E-01    0.927E-02
DAV:  23    -0.789659562392E+03    0.63184E-05   -0.10113E-04  6464   0.659E-02
   1 F= -.78965956E+03 E0= -.78959733E+03  d E =-.124470E+00
the core state eigenenergies are
   1-  1s  -3979.3750  2s   -416.0724  2p   -336.8186

       N       E                     dE             d eps       ncg     rms          rms(c)
DAV:  19    -0.956390960486E+03    0.22170E-03   -0.66884E-04 13616   0.195E-01    0.658E-02
DAV:  20    -0.956390980866E+03   -0.20380E-04   -0.21238E-04  9328   0.778E-02
   1 F= -.95639098E+03 E0= -.95632984E+03  d E =-.122287E+00
```

VASP's list of core levels for the supercell without the hole has it at -336.8186 eV, and that run has its Fermi level at 4.8122 eV. So the hole adds (-956.330) − (-789.597) + (-336.819) − (4.812) = -508.363 eV to the level's depth.

A hole in Ca2's 2p shell, on a 4×3×4 mesh. The settings with the hole are below, and then the last cycles without it and with it.

```
ENCUT = 450
LREAL = Auto
NBANDS = 194
ISMEAR = 0
SIGMA = 0.1
NELECT = 343.0
METAGGA = R2SCAN
ICORELEVEL = 2
CLNT = 1
CLN = 2
CLL = 1
CLZ = 1

       N       E                     dE             d eps       ncg     rms          rms(c)
DAV:  30    -0.789661646748E+03    0.73449E-05   -0.52296E-04  9680   0.819E-02    0.122E-01
DAV:  31    -0.789661624610E+03    0.22139E-04   -0.57984E-05  5808   0.513E-02
   1 F= -.78966162E+03 E0= -.78959939E+03  d E =-.124472E+00
the core state eigenenergies are
   1-  1s  -3979.1996  2s   -415.8853  2p   -336.6325

       N       E                     dE             d eps       ncg     rms          rms(c)
DAV:  19    -0.956557081878E+03   -0.68332E-04   -0.61970E-04 13016   0.139E-01    0.107E-01
DAV:  20    -0.956557055474E+03    0.26404E-04   -0.15452E-04  8376   0.773E-02
   1 F= -.95655706E+03 E0= -.95649717E+03  d E =-.119781E+00
```

VASP's list of core levels for the supercell without the hole has it at -336.6325 eV, and that run has its Fermi level at 4.8112 eV. So the hole adds (-956.497) − (-789.599) + (-336.632) − (4.811) = -508.342 eV to the level's depth.

A hole in Ni1's 2p shell, on a 4×3×4 mesh. The settings with the hole are below, and then the last cycles without it and with it.

```
ENCUT = 450
LREAL = Auto
NBANDS = 197
ISMEAR = 0
SIGMA = 0.1
NELECT = 349.0
METAGGA = R2SCAN
ICORELEVEL = 2
CLNT = 2
CLN = 2
CLL = 1
CLZ = 1

       N       E                     dE             d eps       ncg     rms          rms(c)
DAV:  27    -0.785569834051E+03    0.19698E-03   -0.85546E-04  9742   0.365E-01    0.135E-01
DAV:  28    -0.785569795793E+03    0.38258E-04   -0.27389E-04  6608   0.145E-01
   1 F= -.78556980E+03 E0= -.78550755E+03  d E =-.124490E+00
the core state eigenenergies are
  21-  1s  -8257.8531  2s   -987.5831  2p   -851.5550

       N       E                     dE             d eps       ncg     rms          rms(c)
DAV:  21    -0.135274746824E+04   -0.13399E-03   -0.24559E-04  8366   0.178E-01    0.650E-02
DAV:  22    -0.135274748604E+04   -0.17802E-04   -0.98598E-05  6714   0.308E-01
   1 F= -.13527475E+04 E0= -.13526876E+04  d E =-.119841E+00
```

VASP's list of core levels for the supercell without the hole has it at -851.5550 eV, and that run has its Fermi level at 4.7535 eV. So the hole adds (-1352.688) − (-785.508) + (-851.555) − (4.753) = -1423.489 eV to the level's depth.

A hole in Sn1's 3d shell, on a 4×3×4 mesh. The settings with the hole are below, and then the last cycles without it and with it.

```
ENCUT = 450
LREAL = Auto
NBANDS = 198
ISMEAR = 0
SIGMA = 0.1
NELECT = 351.0
METAGGA = R2SCAN
ICORELEVEL = 2
CLNT = 3
CLN = 3
CLL = 2
CLZ = 1

       N       E                     dE             d eps       ncg     rms          rms(c)
DAV:  19    -0.784729797869E+03   -0.10830E-03   -0.51621E-04 11440   0.120E-01    0.182E-01
DAV:  20    -0.784729828764E+03   -0.30895E-04   -0.35499E-05  5564   0.649E-02
   1 F= -.78472983E+03 E0= -.78466761E+03  d E =-.124438E+00
the core state eigenenergies are
  31-  1s -29115.7264  2s  -4412.4765  2p  -3966.2853  3s   -854.6428  3p   -707.6191
       3d   -481.3583  4s   -131.7797  4p    -86.8492

       N       E                     dE             d eps       ncg     rms          rms(c)
DAV:  15    -0.103347386989E+04    0.10373E-03   -0.87367E-04 17492   0.245E-01    0.891E-02
DAV:  16    -0.103347386483E+04    0.50579E-05   -0.26661E-04  9930   0.129E-01
   1 F= -.10334739E+04 E0= -.10334145E+04  d E =-.118763E+00
```

VASP's list of core levels for the supercell without the hole has it at -481.3583 eV, and that run has its Fermi level at 4.7750 eV. So the hole adds (-1033.414) − (-784.668) + (-481.358) − (4.775) = -734.880 eV to the level's depth.

A hole in Sn2's 3d shell, on a 4×3×4 mesh. The settings with the hole are below, and then the last cycles without it and with it.

```
ENCUT = 450
LREAL = Auto
NBANDS = 198
ISMEAR = 0
SIGMA = 0.1
NELECT = 351.0
METAGGA = R2SCAN
ICORELEVEL = 2
CLNT = 3
CLN = 3
CLL = 2
CLZ = 1

       N       E                     dE             d eps       ncg     rms          rms(c)
DAV:  21    -0.784710692056E+03    0.61453E-03   -0.12503E-03 13254   0.280E-01    0.217E-01
DAV:  22    -0.784710694747E+03   -0.26914E-05   -0.33859E-04  8798   0.830E-02
   1 F= -.78471069E+03 E0= -.78464846E+03  d E =-.124473E+00
the core state eigenenergies are
  31-  1s -29115.9716  2s  -4412.7067  2p  -3966.5157  3s   -854.8832  3p   -707.8593
       3d   -481.5965  4s   -132.0452  4p    -87.1174

       N       E                     dE             d eps       ncg     rms          rms(c)
DAV:  14    -0.103325459567E+04    0.13076E-03   -0.12885E-03 16086   0.268E-01    0.886E-02
DAV:  15    -0.103325456868E+04    0.26996E-04   -0.21570E-04  9522   0.127E-01
   1 F= -.10332546E+04 E0= -.10331948E+04  d E =-.119442E+00
```

VASP's list of core levels for the supercell without the hole has it at -481.5965 eV, and that run has its Fermi level at 4.7743 eV. So the hole adds (-1033.195) − (-784.648) + (-481.596) − (4.774) = -734.917 eV to the level's depth.

| Site | Depth (eV) | Hole taken from | What it adds (eV) | Sum (eV) |
| --- | --- | --- | --- | --- |
| Ca1 | 341.654 | Ca1 | -508.363 | -166.710 |
| Ca2 | 341.469 | Ca2 | -508.342 | -166.873 |
| Ni1 | 856.364 | Ni1 | -1423.489 | -567.125 |
| Sn1 | 486.140 | Sn1 | -734.880 | -248.740 |
| Sn2 | 486.373 | Sn2 | -734.917 | -248.545 |

## Shifts

The mean of Ni's sums in CaNi4Sn2, weighted by atoms, is -567.051 eV. So Ni1's line lies at -566.832 − (-567.051) = +0.22 eV from it. The column without the hole is the same difference of the depths alone, and the error bar is how much that changes in LAK.

| Element | Reference | Mean of its sums (eV) |
| --- | --- | --- |
| Ca | CaNi4Sn2 | -166.747 |
| Ni | CaNi4Sn2 | -567.051 |
| Sn | CaNi4Sn2 | -248.292 |

| Line | Phase | Site | Atoms | Reference | Shift (eV) | That shell's level, without the hole (eV) | Own hole |
| --- | --- | --- | --- | --- | --- | --- | --- |
| Ca 2p | S1 | Ca1 | 2 | CaNi4Sn2 | +0.01 ± 0.03 | -0.11 | yes |
| Ca 2p | Ca2NiSn2 | Ca1 | 2 | CaNi4Sn2 | +0.04 ± 0.05 | +0.17 | yes |
| Ca 2p | Ca2NiSn2 | Ca2 | 2 | CaNi4Sn2 | -0.13 ± 0.06 | -0.01 | yes |
| Ni 2p | S1 | Ni1 | 6 | CaNi4Sn2 | +0.22 ± 0.01 | +0.22 | no |
| Ni 2p | S1 | Ni2 | 3 | CaNi4Sn2 | +0.09 ± 0.03 | +0.09 | yes |
| Ni 2p | S1 | Ni3 | 1 | CaNi4Sn2 | -0.15 ± <0.01 | -0.05 | yes |
| Ni 2p | Ni3Sn2 | Ni1 | 4 | CaNi4Sn2 | +0.35 ± 0.01 | +0.26 | yes |
| Ni 2p | Ni3Sn2 | Ni2 | 8 | CaNi4Sn2 | +0.17 ± 0.01 | +0.20 | yes |
| Ni 2p | Ca2NiSn2 | Ni1 | 2 | CaNi4Sn2 | -0.07 ± 0.02 | -0.06 | yes |
| Sn 3d | S1 | Sn1 | 3 | CaNi4Sn2 | +0.30 ± 0.05 | +0.27 | yes |
| Sn 3d | S1 | Sn2 | 3 | CaNi4Sn2 | -0.04 ± 0.02 | +0.03 | yes |
| Sn 3d | Ni3Sn2 | Sn1 | 4 | CaNi4Sn2 | +0.33 ± 0.04 | +0.32 | yes |
| Sn 3d | Ni3Sn2 | Sn2 | 4 | CaNi4Sn2 | +0.26 ± 0.03 | +0.24 | yes |
| Sn 3d | Ca2NiSn2 | Sn1 | 2 | CaNi4Sn2 | -0.45 ± 0.11 | -0.34 | yes |
| Sn 3d | Ca2NiSn2 | Sn2 | 2 | CaNi4Sn2 | -0.25 ± 0.06 | -0.10 | yes |

The spacing of two elements' lines needs no valence top, and no correction for images while both holes stay compact, so its change from a competing phase is the surer mark. Its error bar is how much the same change, taken from the depths alone, differs in LAK.

| Lines | Phase | Competing phase | Difference of the mean sums (eV) | The same in the competing phase (eV) | Change (eV) |
| --- | --- | --- | --- | --- | --- |
| Ni 2p − Ca 2p | S1 | CaNi4Sn2 | -400.171 | -400.305 | +0.13 ± 0.05 |
| Ni 2p − Ca 2p | S1 | Ca2NiSn2 | -400.171 | -400.334 | +0.16 ± 0.02 |
| Sn 3d − Ca 2p | S1 | CaNi4Sn2 | -81.426 | -81.545 | +0.12 ± 0.06 |
| Sn 3d − Ca 2p | S1 | Ca2NiSn2 | -81.426 | -81.851 | +0.42 ± 0.07 |
| Sn 3d − Ni 2p | S1 | CaNi4Sn2 | 318.745 | 318.760 | -0.01 ± 0.02 |
| Sn 3d − Ni 2p | S1 | Ni3Sn2 | 318.745 | 318.825 | -0.08 ± 0.02 |
| Sn 3d − Ni 2p | S1 | Ca2NiSn2 | 318.745 | 318.483 | +0.26 ± 0.05 |

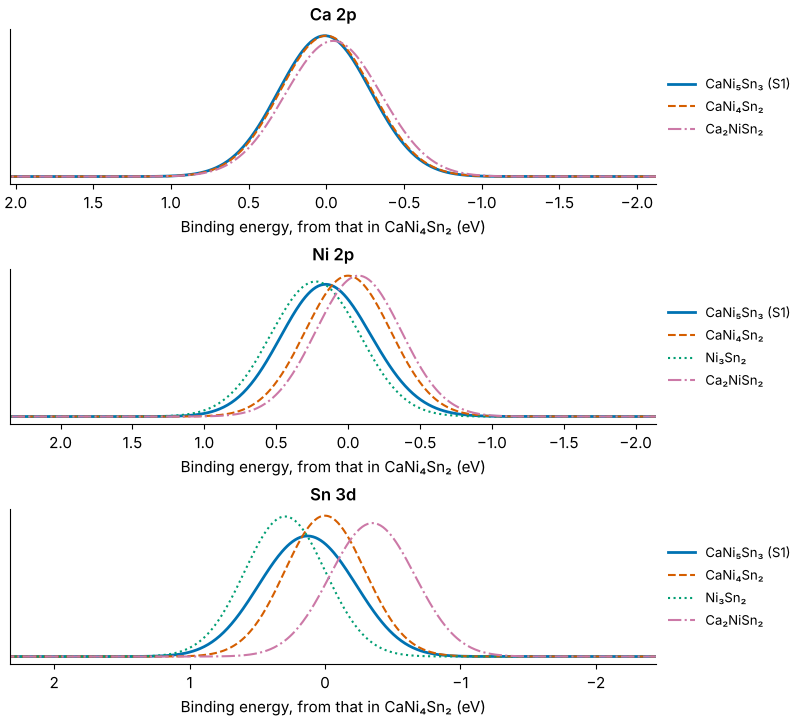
The core-level photoemission lines of CaNi5Sn3 (S1) and of its competing phases, with a core hole, in r²SCAN. Each crystal's energies are counted from its own valence top, or Fermi level if it has no gap, so unless both are metals, an offset between two crystals' lines includes the difference between those zeros. Each panel's zero is the mean line of the phase that its axis names. Lines are drawn 0.7 eV wide, without spin–orbit partners or satellites.

## Wall times

Each is the whole time from the start to the converged result. Like runs can differ several times over from one machine to another.

```
VASP, r²SCAN, core levels, CaNi5Sn3 (S1), 18 atoms, 500 eV, 8×5×5 k-points: 9.2 min on 16 virtual CPU cores (AMD EPYC)
VASP, LAK, core levels, CaNi5Sn3 (S1), 18 atoms, 500 eV, 8×5×5 k-points: 10.4 min on 16 virtual CPU cores (AMD EPYC)
VASP, r²SCAN, ground state and a hole in Ca1's 2p, CaNi5Sn3 (S1), 36 atoms, 450 eV, 4×4×4 k-points: 20.2 min on 16 virtual CPU cores (AMD EPYC)
VASP, r²SCAN, ground state and a hole in Ni2's 2p, CaNi5Sn3 (S1), 36 atoms, 450 eV, 4×4×4 k-points: 46.2 min on 16 virtual CPU cores (Intel(R) Xeon(R) Processor)
VASP, r²SCAN, ground state and a hole in Ni3's 2p, CaNi5Sn3 (S1), 36 atoms, 450 eV, 4×4×4 k-points: 17.2 min on 16 virtual CPU cores (Intel(R) Xeon(R) Processor)
VASP, r²SCAN, ground state and a hole in Sn1's 3d, CaNi5Sn3 (S1), 36 atoms, 450 eV, 4×4×4 k-points: 22.4 min on 16 virtual CPU cores (AMD EPYC)
VASP, r²SCAN, ground state and a hole in Sn2's 3d, CaNi5Sn3 (S1), 36 atoms, 450 eV, 4×4×4 k-points: 23.3 min on 16 virtual CPU cores (AMD EPYC)
VASP, r²SCAN, core levels, CaNi4Sn2, 14 atoms, 500 eV, 6×6×6 k-points: 5.1 min on 16 virtual CPU cores (AMD EPYC)
VASP, LAK, core levels, CaNi4Sn2, 14 atoms, 500 eV, 6×6×6 k-points: 5.8 min on 16 virtual CPU cores (Intel(R) Xeon(R) Processor)
VASP, r²SCAN, ground state and a hole in Ca1's 2p, CaNi4Sn2, 56 atoms, 450 eV, 4×4×4 k-points: 15.3 min on 16 virtual CPU cores (AMD EPYC)
VASP, r²SCAN, ground state and a hole in Ni1's 2p, CaNi4Sn2, 56 atoms, 450 eV, 4×4×4 k-points: 52.3 min on 16 virtual CPU cores (AMD EPYC)
VASP, r²SCAN, ground state and a hole in Sn1's 3d, CaNi4Sn2, 56 atoms, 450 eV, 4×4×4 k-points: 35.6 min on 16 virtual CPU cores (Intel(R) Xeon(R) Processor @ 2.80GHz)
VASP, r²SCAN, core levels, Ni3Sn2, 20 atoms, 500 eV, 7×5×4 k-points: 10.1 min on 16 virtual CPU cores (AMD EPYC)
VASP, LAK, core levels, Ni3Sn2, 20 atoms, 500 eV, 7×5×4 k-points: 7.2 min on 16 virtual CPU cores (AMD EPYC)
VASP, r²SCAN, ground state and a hole in Ni1's 2p, Ni3Sn2, 40 atoms, 450 eV, 4×4×4 k-points: 30.5 min on 16 virtual CPU cores (Intel(R) Xeon(R) Processor @ 2.80GHz)
VASP, r²SCAN, ground state and a hole in Ni2's 2p, Ni3Sn2, 40 atoms, 450 eV, 4×4×4 k-points: 26.4 min on 16 virtual CPU cores (Intel(R) Xeon(R) Processor)
VASP, r²SCAN, ground state and a hole in Sn1's 3d, Ni3Sn2, 40 atoms, 450 eV, 4×4×4 k-points: 19.4 min on 16 virtual CPU cores (AMD EPYC)
VASP, r²SCAN, ground state and a hole in Sn2's 3d, Ni3Sn2, 40 atoms, 450 eV, 4×4×4 k-points: 16.4 min on 16 virtual CPU cores (Intel(R) Xeon(R) Processor)
VASP, r²SCAN, core levels, Ca2NiSn2, 10 atoms, 500 eV, 8×6×4 k-points: 7.9 min on 16 virtual CPU cores (AMD EPYC)
VASP, LAK, core levels, Ca2NiSn2, 10 atoms, 500 eV, 8×6×4 k-points: 8.3 min on 16 virtual CPU cores (AMD EPYC)
VASP, r²SCAN, ground state and a hole in Ca1's 2p, Ca2NiSn2, 50 atoms, 450 eV, 4×3×4 k-points: 69.2 min on 16 virtual CPU cores (AMD EPYC)
VASP, r²SCAN, ground state and a hole in Ca2's 2p, Ca2NiSn2, 50 atoms, 450 eV, 4×3×4 k-points: 34.0 min on 16 virtual CPU cores (AMD EPYC)
VASP, r²SCAN, ground state and a hole in Ni1's 2p, Ca2NiSn2, 50 atoms, 450 eV, 4×3×4 k-points: 38.3 min on 16 virtual CPU cores (AMD EPYC)
VASP, r²SCAN, ground state and a hole in Sn1's 3d, Ca2NiSn2, 50 atoms, 450 eV, 4×3×4 k-points: 26.9 min on 16 virtual CPU cores (AMD EPYC)
VASP, r²SCAN, ground state and a hole in Sn2's 3d, Ca2NiSn2, 50 atoms, 450 eV, 4×3×4 k-points: 30.6 min on 16 virtual CPU cores (AMD EPYC)
```
